# Permittivity and Born charges: Mg5Zn4O2F14, polymorph F1

The nominal charges in Mg5Zn4O2F14 are Mg +2, Zn +2, O -2 and F -1.

The state of this polymorph that was run is F1-1.

## The electrons' response

A steady field polarises the electrons while the nuclei stay where they are. Density-functional perturbation theory gives that response, local fields included, here in r²SCAN in our DFT code, starting from a mesh of 6×4×1 k-points. The cell is the one that was relaxed for the vibrations, in r²SCAN+rVV10, and the axes are its Cartesian ones. The gap in this run is 2.61 eV.

It printed the following, with the sites numbered from 0 in the order O1, O2, F1, F2, F3, F4, F5, F6, F7, F8, F9, F10, F11, F12, F13, F14, Mg1, Mg2, Mg3, Mg4, Mg5, Zn1, Zn2, Zn3, Zn4.

```
  ε∞ (high-frequency dielectric tensor):
        2.226625    -0.000000     0.000894
       -0.000000     2.420394     0.000000
        0.000894     0.000000     2.347685
  Born effective charges Z* (e; rows j = field, columns β = displacement):
    site 0:
        -1.18837    0.00000    0.01500
         0.00000   -1.99234    0.00000
         0.10661    0.00000   -1.80725
    site 1:
        -1.19308    0.00000   -0.00977
         0.00000   -1.99155   -0.00000
        -0.09220   -0.00000   -1.79528
    site 2:
        -0.90721    0.00000   -0.33585
         0.00000   -1.21002   -0.00000
        -0.42197   -0.00000   -1.41156
    site 3:
        -0.93046    0.00000    0.29732
         0.00000   -1.20501    0.00000
         0.37960    0.00000   -1.40515
    site 4:
        -1.13423   -0.00000   -0.31894
        -0.00000   -1.02202   -0.00000
        -0.27950   -0.00000   -1.04435
    site 5:
        -1.13074   -0.00000   -0.23037
        -0.00000   -1.04220   -0.00000
        -0.19765   -0.00000   -0.99343
    site 6:
        -1.13098   -0.00000   -0.23005
        -0.00000   -1.04240   -0.00000
        -0.19456   -0.00000   -0.99227
    site 7:
        -1.12347   -0.00000   -0.26998
        -0.00000   -1.04627   -0.00000
        -0.23827   -0.00000   -0.97780
    site 8:
        -1.08301    0.00000    0.29144
         0.00000   -1.25786    0.00000
         0.27329    0.00000   -1.03360
    site 9:
        -1.13105   -0.00000    0.23072
        -0.00000   -1.04251    0.00000
         0.18818    0.00000   -0.98517
    site 10:
        -1.13434   -0.00000    0.22885
        -0.00000   -1.04242    0.00000
         0.19236    0.00000   -0.99407
    site 11:
        -1.14924    0.00000   -0.00914
         0.00000   -1.25943   -0.00000
        -0.03755   -0.00000   -0.81770
    site 12:
        -1.27303   -0.00000    0.08897
        -0.00000   -1.01474    0.00000
         0.08990    0.00000   -0.80033
    site 13:
        -1.13100   -0.00000   -0.24101
        -0.00000   -1.04602   -0.00000
        -0.19421   -0.00000   -1.00972
    site 14:
        -1.13408   -0.00000    0.22918
        -0.00000   -1.04250    0.00000
         0.19609    0.00000   -0.99081
    site 15:
        -1.13012   -0.00000    0.24145
        -0.00000   -1.04253    0.00000
         0.21521    0.00000   -0.99432
    site 16:
         2.26465    0.00000    0.04289
         0.00000    2.08327    0.00000
         0.04089    0.00000    1.97978
    site 17:
         2.25843    0.00000    0.03852
         0.00000    2.08343    0.00000
         0.04034    0.00000    2.00168
    site 18:
         2.22765    0.00000   -0.04158
         0.00000    2.07882   -0.00000
        -0.06430   -0.00000    2.04269
    site 19:
         2.26586    0.00000   -0.04048
         0.00000    2.08332   -0.00000
        -0.03516   -0.00000    1.98137
    site 20:
         2.33585    0.00000   -0.00836
         0.00000    2.08214   -0.00000
        -0.00590   -0.00000    1.76143
    site 21:
         1.97946   -0.00000    0.10253
        -0.00000    2.35302    0.00000
         0.20088    0.00000    2.06075
    site 22:
         1.26151   -0.00000   -0.08242
        -0.00000    2.09063   -0.00000
        -0.19207   -0.00000    2.20425
    site 23:
         2.05790   -0.00000   -0.06387
        -0.00000    2.35183   -0.00000
        -0.17414   -0.00000    1.83679
    site 24:
         1.25309   -0.00000    0.07495
        -0.00000    2.09337    0.00000
         0.20409    0.00000    2.18406
  Z* charge neutrality: 2.254e-2 e pre-enforcement
  solved inside a basis spanned on kpoints, on 12×8×2 k-points, taken by the longest dipole's decay: ε∞ is read to err by 7.0e-3, Z* by 8.4e-2 e
```

From the change between its meshes, our DFT code puts the error of ε∞ at 0.007 and that of the charges at 0.084 e.

The principal values of the electronic permittivity ε∞ are 2.227, 2.348 and 2.420, with a mean of 2.332. Their square roots, 1.492, 1.532 and 1.556, are the refractive indices well below the gap and above the vibrations.

## Born charges

A Born charge Z*(αβ) is the dipole along α that appears for each Å that the atom moves along β, which is also the force along β in a field along α. The charges have to sum to zero over the cell. Our DFT code's raw ones missed that by 0.023 e, which it took off itself. The printed tensors come to the following in e, for one atom of each site:

| Site | Atoms | Mean | Principal values of the symmetric part |
| --- | --- | --- | --- |
| O1 | 1 | -1.663 | -1.99 -1.81 -1.18 |
| O2 | 1 | -1.660 | -1.99 -1.80 -1.19 |
| F1 | 1 | -1.176 | -1.61 -1.21 -0.70 |
| F2 | 1 | -1.180 | -1.58 -1.21 -0.75 |
| F3 | 1 | -1.067 | -1.39 -1.02 -0.79 |
| F4 | 1 | -1.055 | -1.29 -1.04 -0.84 |
| F5 | 1 | -1.055 | -1.28 -1.04 -0.84 |
| F6 | 1 | -1.049 | -1.31 -1.05 -0.79 |
| F7 | 1 | -1.125 | -1.34 -1.26 -0.77 |
| F8 | 1 | -1.053 | -1.28 -1.04 -0.84 |
| F9 | 1 | -1.057 | -1.29 -1.04 -0.84 |
| F10 | 1 | -1.075 | -1.26 -1.15 -0.82 |
| F11 | 1 | -1.029 | -1.29 -1.01 -0.78 |
| F12 | 1 | -1.062 | -1.30 -1.05 -0.84 |
| F13 | 1 | -1.056 | -1.29 -1.04 -0.84 |
| F14 | 1 | -1.056 | -1.30 -1.04 -0.82 |
| Mg1 | 1 | 2.109 | 1.97 2.08 2.27 |
| Mg2 | 1 | 2.115 | 2.00 2.08 2.26 |
| Mg3 | 1 | 2.116 | 2.03 2.08 2.24 |
| Mg4 | 1 | 2.110 | 1.98 2.08 2.27 |
| Mg5 | 1 | 2.060 | 1.76 2.08 2.34 |
| Zn1 | 1 | 2.131 | 1.86 2.18 2.35 |
| Zn2 | 1 | 1.852 | 1.24 2.09 2.22 |
| Zn3 | 1 | 2.082 | 1.78 2.11 2.35 |
| Zn4 | 1 | 1.844 | 1.23 2.09 2.20 |

The mean Born charges are -1.66 on O (nominally -2), -1.08 on F (nominally -1), +2.10 on Mg (nominally +2) and +1.98 on Zn (nominally +2). A Born charge differs from the ion's own charge because electrons shift along the bonds as their lengths change. The nominal charges are only those assumed for the formula, and needn't be the ions' own.

## The lattice's part

In a slow field the ions move too, along the modes that were calculated for the vibrations at Γ. A mode with the mass-weighted eigenvector e has the dipole p(α) = Σ Z*(αβ) e(β)/√m, summed over the atoms, and adds 4π(e²/4πε₀) p(α) p(β)/(V ω²) to the permittivity, where e²/4πε₀ = 14.400 eV Å.

For the mode that adds most, at 398 cm⁻¹ (A″), |p|² is 1.10210 e²/amu, ω² is 0.58140 eV/Å²/amu and V is 279.53 Å³. So it adds 4π × 14.400 × 1.10210/(279.53 × 0.58140) = 1.227 to the trace, or 0.409 to the mean. All the real modes that carry a dipole follow.

| cm⁻¹ | Symmetry | Dipole p (e/√amu) | Δε xx | yy | zz | yz | xz | xy | Mean |
| --- | --- | --- | --- | --- | --- | --- | --- | --- | --- |
| 49.1 | A″ | 0.0000 -0.0005 0.0000 | 0.000 | 0.000 | 0.000 | 0.000 | 0.000 | 0.000 | 0.000 |
| 49.8 | A′ | -0.0103 0.0000 -0.0241 | 0.008 | 0.000 | 0.041 | 0.000 | 0.018 | 0.000 | 0.016 |
| 58.1 | A″ | 0.0000 0.0273 0.0000 | 0.000 | 0.039 | 0.000 | 0.000 | 0.000 | 0.000 | 0.013 |
| 78.9 | A′ | -0.0703 0.0000 -0.0126 | 0.140 | 0.000 | 0.005 | 0.000 | 0.025 | 0.000 | 0.048 |
| 91.6 | A′ | 0.0143 0.0000 0.0070 | 0.004 | 0.000 | 0.001 | 0.000 | 0.002 | 0.000 | 0.002 |
| 95.1 | A″ | 0.0000 0.0058 0.0000 | 0.000 | 0.001 | 0.000 | 0.000 | 0.000 | 0.000 | 0.000 |
| 97.9 | A′ | -0.0605 0.0000 -0.0037 | 0.067 | 0.000 | 0.000 | 0.000 | 0.004 | 0.000 | 0.023 |
| 103.5 | A″ | 0.0000 -0.0072 0.0000 | 0.000 | 0.001 | 0.000 | 0.000 | 0.000 | 0.000 | 0.000 |
| 114.2 | A′ | -0.0346 0.0000 0.0343 | 0.016 | 0.000 | 0.016 | 0.000 | -0.016 | 0.000 | 0.011 |
| 116.9 | A′ | 0.0510 0.0000 0.0332 | 0.033 | 0.000 | 0.014 | 0.000 | 0.022 | 0.000 | 0.016 |
| 121.0 | A′ | -0.0215 0.0000 0.0247 | 0.006 | 0.000 | 0.007 | 0.000 | -0.006 | 0.000 | 0.004 |
| 122.0 | A″ | 0.0000 -0.0052 0.0000 | 0.000 | 0.000 | 0.000 | 0.000 | 0.000 | 0.000 | 0.000 |
| 128.7 | A′ | 0.0458 0.0000 0.0185 | 0.022 | 0.000 | 0.004 | 0.000 | 0.009 | 0.000 | 0.009 |
| 148.7 | A″ | 0.0000 0.0571 0.0000 | 0.000 | 0.026 | 0.000 | 0.000 | 0.000 | 0.000 | 0.009 |
| 148.7 | A′ | -0.1143 0.0000 0.1200 | 0.104 | 0.000 | 0.115 | 0.000 | -0.109 | 0.000 | 0.073 |
| 177.3 | A′ | -0.0858 0.0000 0.0473 | 0.041 | 0.000 | 0.013 | 0.000 | -0.023 | 0.000 | 0.018 |
| 178.3 | A″ | 0.0000 0.0162 0.0000 | 0.000 | 0.001 | 0.000 | 0.000 | 0.000 | 0.000 | 0.000 |
| 188.6 | A′ | 0.0822 0.0000 0.0967 | 0.033 | 0.000 | 0.046 | 0.000 | 0.039 | 0.000 | 0.027 |
| 193.6 | A′ | 0.0885 0.0000 0.1002 | 0.037 | 0.000 | 0.047 | 0.000 | 0.042 | 0.000 | 0.028 |
| 197.5 | A′ | -0.1667 0.0000 -0.1375 | 0.125 | 0.000 | 0.085 | 0.000 | 0.103 | 0.000 | 0.070 |
| 201.5 | A″ | 0.0000 -0.0268 0.0000 | 0.000 | 0.003 | 0.000 | 0.000 | 0.000 | 0.000 | 0.001 |
| 202.5 | A′ | 0.4766 0.0000 0.0271 | 0.975 | 0.000 | 0.003 | 0.000 | 0.055 | 0.000 | 0.326 |
| 227.3 | A″ | 0.0000 0.2038 0.0000 | 0.000 | 0.141 | 0.000 | 0.000 | 0.000 | 0.000 | 0.047 |
| 227.7 | A′ | -0.1815 0.0000 -0.3579 | 0.112 | 0.000 | 0.435 | 0.000 | 0.221 | 0.000 | 0.182 |
| 236.0 | A″ | 0.0000 -0.1500 0.0000 | 0.000 | 0.071 | 0.000 | 0.000 | 0.000 | 0.000 | 0.024 |
| 236.3 | A′ | -0.0944 0.0000 0.1091 | 0.028 | 0.000 | 0.038 | 0.000 | -0.032 | 0.000 | 0.022 |
| 248.5 | A′ | 0.3178 0.0000 -0.2339 | 0.288 | 0.000 | 0.156 | 0.000 | -0.212 | 0.000 | 0.148 |
| 251.2 | A′ | -0.0564 0.0000 0.4960 | 0.009 | 0.000 | 0.686 | 0.000 | -0.078 | 0.000 | 0.232 |
| 263.3 | A′ | -0.3979 0.0000 -0.0847 | 0.402 | 0.000 | 0.018 | 0.000 | 0.086 | 0.000 | 0.140 |
| 267.2 | A′ | -0.0406 0.0000 0.0120 | 0.004 | 0.000 | 0.000 | 0.000 | -0.001 | 0.000 | 0.001 |
| 268.8 | A′ | -0.0018 0.0000 -0.1669 | 0.000 | 0.000 | 0.068 | 0.000 | 0.001 | 0.000 | 0.023 |
| 278.6 | A″ | 0.0000 0.2473 0.0000 | 0.000 | 0.139 | 0.000 | 0.000 | 0.000 | 0.000 | 0.046 |
| 279.5 | A′ | 0.1053 0.0000 -0.1638 | 0.025 | 0.000 | 0.060 | 0.000 | -0.039 | 0.000 | 0.028 |
| 288.0 | A″ | 0.0000 0.1246 0.0000 | 0.000 | 0.033 | 0.000 | 0.000 | 0.000 | 0.000 | 0.011 |
| 291.2 | A″ | 0.0000 -0.1050 0.0000 | 0.000 | 0.023 | 0.000 | 0.000 | 0.000 | 0.000 | 0.008 |
| 294.0 | A′ | 0.0720 0.0000 -0.1336 | 0.011 | 0.000 | 0.036 | 0.000 | -0.020 | 0.000 | 0.016 |
| 295.5 | A″ | 0.0000 -0.2017 0.0000 | 0.000 | 0.082 | 0.000 | 0.000 | 0.000 | 0.000 | 0.027 |
| 298.4 | A″ | 0.0000 -0.0669 0.0000 | 0.000 | 0.009 | 0.000 | 0.000 | 0.000 | 0.000 | 0.003 |
| 300.3 | A′ | -0.0289 0.0000 0.1654 | 0.002 | 0.000 | 0.053 | 0.000 | -0.009 | 0.000 | 0.018 |
| 312.3 | A″ | 0.0000 0.5285 0.0000 | 0.000 | 0.504 | 0.000 | 0.000 | 0.000 | 0.000 | 0.168 |
| 319.7 | A″ | 0.0000 0.5230 0.0000 | 0.000 | 0.471 | 0.000 | 0.000 | 0.000 | 0.000 | 0.157 |
| 334.1 | A′ | 0.0248 0.0000 -0.0676 | 0.001 | 0.000 | 0.007 | 0.000 | -0.003 | 0.000 | 0.003 |
| 355.5 | A′ | 0.1674 0.0000 0.2334 | 0.039 | 0.000 | 0.076 | 0.000 | 0.054 | 0.000 | 0.038 |
| 362.8 | A′ | -0.2476 0.0000 -0.1523 | 0.082 | 0.000 | 0.031 | 0.000 | 0.050 | 0.000 | 0.038 |
| 373.4 | A′ | -0.3490 0.0000 -0.1207 | 0.154 | 0.000 | 0.018 | 0.000 | 0.053 | 0.000 | 0.057 |
| 385.5 | A′ | -0.4988 0.0000 -0.0216 | 0.295 | 0.000 | 0.001 | 0.000 | 0.013 | 0.000 | 0.098 |
| 387.6 | A′ | -0.2923 0.0000 0.0816 | 0.100 | 0.000 | 0.008 | 0.000 | -0.028 | 0.000 | 0.036 |
| 393.9 | A′ | -0.2678 0.0000 0.2104 | 0.081 | 0.000 | 0.050 | 0.000 | -0.064 | 0.000 | 0.044 |
| 397.6 | A″ | 0.0000 -1.0498 0.0000 | 0.000 | 1.227 | 0.000 | 0.000 | 0.000 | 0.000 | 0.409 |
| 404.5 | A″ | 0.0000 0.0349 0.0000 | 0.000 | 0.001 | 0.000 | 0.000 | 0.000 | 0.000 | 0.000 |
| 412.4 | A″ | 0.0000 -0.3797 0.0000 | 0.000 | 0.149 | 0.000 | 0.000 | 0.000 | 0.000 | 0.050 |
| 413.0 | A′ | 0.3423 0.0000 -0.2004 | 0.121 | 0.000 | 0.041 | 0.000 | -0.071 | 0.000 | 0.054 |
| 417.9 | A′ | -0.4106 0.0000 0.2909 | 0.170 | 0.000 | 0.085 | 0.000 | -0.120 | 0.000 | 0.085 |
| 418.5 | A″ | 0.0000 0.0552 0.0000 | 0.000 | 0.003 | 0.000 | 0.000 | 0.000 | 0.000 | 0.001 |
| 421.2 | A″ | 0.0000 0.1889 0.0000 | 0.000 | 0.035 | 0.000 | 0.000 | 0.000 | 0.000 | 0.012 |
| 423.9 | A′ | -0.3445 0.0000 -0.5498 | 0.116 | 0.000 | 0.296 | 0.000 | 0.186 | 0.000 | 0.137 |
| 435.2 | A′ | 0.0067 0.0000 -0.2801 | 0.000 | 0.000 | 0.073 | 0.000 | -0.002 | 0.000 | 0.024 |
| 447.0 | A′ | 0.0857 0.0000 -0.1065 | 0.006 | 0.000 | 0.010 | 0.000 | -0.008 | 0.000 | 0.005 |
| 454.2 | A′ | 0.0278 0.0000 0.3841 | 0.001 | 0.000 | 0.126 | 0.000 | 0.009 | 0.000 | 0.042 |
| 460.2 | A′ | 0.0676 0.0000 -0.7703 | 0.004 | 0.000 | 0.493 | 0.000 | -0.043 | 0.000 | 0.166 |
| 466.0 | A′ | -0.6144 0.0000 0.1013 | 0.306 | 0.000 | 0.008 | 0.000 | -0.050 | 0.000 | 0.105 |
| 479.1 | A″ | 0.0000 -0.7302 0.0000 | 0.000 | 0.409 | 0.000 | 0.000 | 0.000 | 0.000 | 0.136 |
| 491.5 | A′ | 0.0264 0.0000 0.5158 | 0.001 | 0.000 | 0.194 | 0.000 | 0.010 | 0.000 | 0.065 |
| 503.3 | A′ | 0.4872 0.0000 0.1067 | 0.165 | 0.000 | 0.008 | 0.000 | 0.036 | 0.000 | 0.058 |
| 521.9 | A″ | 0.0000 0.0678 0.0000 | 0.000 | 0.003 | 0.000 | 0.000 | 0.000 | 0.000 | 0.001 |
| 525.2 | A′ | -0.2061 0.0000 -0.0673 | 0.027 | 0.000 | 0.003 | 0.000 | 0.009 | 0.000 | 0.010 |
| 542.0 | A′ | 0.1432 0.0000 -0.0134 | 0.012 | 0.000 | 0.000 | 0.000 | -0.001 | 0.000 | 0.004 |
| 548.3 | A′ | 0.0759 0.0000 -0.0046 | 0.003 | 0.000 | 0.000 | 0.000 | 0.000 | 0.000 | 0.001 |
| 560.9 | A′ | -0.0270 0.0000 0.0559 | 0.000 | 0.000 | 0.002 | 0.000 | -0.001 | 0.000 | 0.001 |
| 576.9 | A′ | -0.0737 0.0000 0.0010 | 0.003 | 0.000 | 0.000 | 0.000 | 0.000 | 0.000 | 0.001 |
| 592.4 | A′ | 0.1125 0.0000 0.0008 | 0.006 | 0.000 | 0.000 | 0.000 | 0.000 | 0.000 | 0.002 |
| 598.5 | A′ | 0.0405 0.0000 0.0010 | 0.001 | 0.000 | 0.000 | 0.000 | 0.000 | 0.000 | 0.000 |

With ε∞, the static permittivity is:

```
6.414  0.000  0.111
0.000  5.793  0.000
0.111  0.000  5.827
```

Its principal values are 5.79, 5.81 and 6.43, with a mean of 6.01, of which the lattice gives 61%. It is the value at fixed cell shape, harmonic and at 0 K.

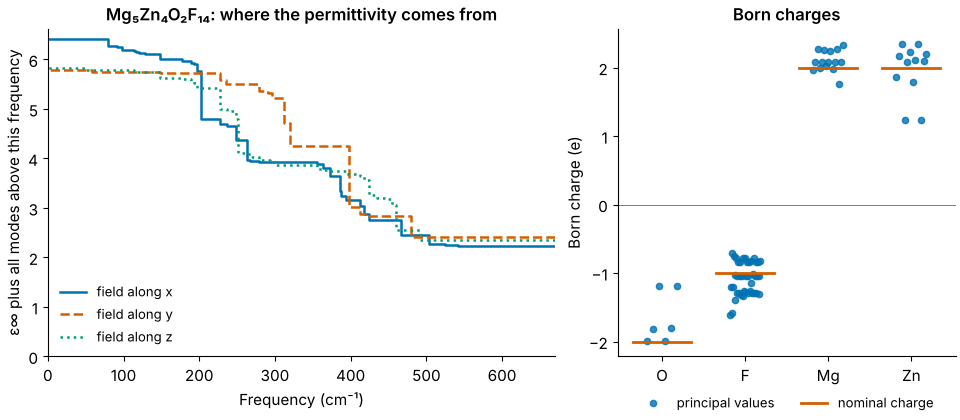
Left: the diagonal entries of the permittivity of polymorph F1 of Mg5Zn4O2F14, as ε∞ plus what each real polar mode adds, summed from the highest mode down, so that they reach the static values at zero frequency. Right: the three principal values of the Born charge of each site, by element.

## Longitudinal modes

A long longitudinal wave of polarisation carries its own field, which stiffens it. For a wave along the unit vector q, the dynamical matrix gains 4π(e²/4πε₀) (q·p)(q·p)′/(V q·ε∞·q) between any two polar modes. The table has the polar modes' frequencies in cm⁻¹, in order, without that field and for waves along each axis. A row needn't be one mode throughout, since the field mixes them.

| No field | q along x | q along y | q along z |
| --- | --- | --- | --- |
| 49.1 | 49.1 | 49.1 | 49.1 |
| 49.8 | 49.8 | 49.8 | 50.0 |
| 58.1 | 58.1 | 58.3 | 58.1 |
| 78.9 | 79.7 | 78.9 | 78.9 |
| 91.6 | 91.6 | 91.6 | 91.6 |
| 95.1 | 95.1 | 95.1 | 95.1 |
| 97.9 | 98.4 | 97.9 | 97.9 |
| 103.5 | 103.5 | 103.5 | 103.5 |
| 114.2 | 114.3 | 114.2 | 114.4 |
| 116.9 | 117.2 | 116.9 | 117.1 |
| 121.0 | 121.1 | 121.0 | 121.1 |
| 122.0 | 122.0 | 122.0 | 122.0 |
| 128.7 | 128.9 | 128.7 | 128.7 |
| 148.7 | 148.7 | 148.7 | 148.7 |
| 148.7 | 149.7 | 148.9 | 150.0 |
| 177.3 | 177.7 | 177.3 | 177.5 |
| 178.3 | 178.3 | 178.4 | 178.3 |
| 188.6 | 188.8 | 188.6 | 189.0 |
| 193.6 | 193.8 | 193.6 | 194.1 |
| 197.5 | 197.9 | 197.5 | 198.6 |
| 201.5 | 201.5 | 201.6 | 201.5 |
| 202.5 | 215.8 | 202.5 | 202.5 |
| 227.3 | 227.3 | 227.7 | 227.3 |
| 227.7 | 230.2 | 229.1 | 231.9 |
| 236.0 | 236.0 | 236.3 | 236.0 |
| 236.3 | 236.8 | 237.3 | 236.9 |
| 248.5 | 251.1 | 248.5 | 249.0 |
| 251.2 | 253.4 | 251.2 | 262.5 |
| 263.3 | 267.2 | 263.3 | 266.0 |
| 267.2 | 268.8 | 267.2 | 267.2 |
| 268.8 | 276.9 | 268.8 | 274.7 |
| 278.6 | 278.6 | 279.5 | 278.6 |
| 279.5 | 284.2 | 280.2 | 284.8 |
| 288.0 | 288.0 | 288.3 | 288.0 |
| 291.2 | 291.2 | 291.5 | 291.2 |
| 294.0 | 294.8 | 294.0 | 295.5 |
| 295.5 | 295.5 | 296.4 | 295.7 |
| 298.4 | 298.4 | 298.6 | 298.4 |
| 300.3 | 300.4 | 300.3 | 304.7 |
| 312.3 | 312.3 | 315.6 | 312.3 |
| 319.7 | 319.7 | 334.1 | 319.7 |
| 334.1 | 334.2 | 337.3 | 334.4 |
| 355.5 | 356.2 | 355.5 | 357.7 |
| 362.8 | 364.3 | 362.8 | 364.2 |
| 373.4 | 375.9 | 373.4 | 374.1 |
| 385.5 | 387.0 | 385.5 | 385.5 |
| 387.6 | 392.1 | 387.6 | 387.8 |
| 393.9 | 397.6 | 393.9 | 395.3 |
| 397.6 | 401.4 | 404.5 | 397.6 |
| 404.5 | 404.5 | 410.5 | 404.5 |
| 412.4 | 412.4 | 413.0 | 412.4 |
| 413.0 | 414.8 | 417.9 | 413.5 |
| 417.9 | 418.5 | 418.5 | 418.5 |
| 418.5 | 421.2 | 420.6 | 418.9 |
| 421.2 | 421.8 | 423.9 | 421.2 |
| 423.9 | 435.2 | 435.2 | 430.8 |
| 435.2 | 442.2 | 447.0 | 438.8 |
| 447.0 | 447.8 | 453.0 | 447.2 |
| 454.2 | 454.2 | 454.2 | 455.4 |
| 460.2 | 460.3 | 460.2 | 465.9 |
| 466.0 | 479.1 | 466.0 | 479.1 |
| 479.1 | 490.0 | 491.5 | 483.5 |
| 491.5 | 491.7 | 503.3 | 503.0 |
| 503.3 | 521.9 | 521.6 | 521.9 |
| 521.9 | 522.8 | 525.2 | 524.9 |
| 525.2 | 540.2 | 542.0 | 541.9 |
| 542.0 | 547.9 | 548.3 | 548.3 |
| 548.3 | 560.8 | 560.9 | 560.4 |
| 560.9 | 575.3 | 576.9 | 576.9 |
| 576.9 | 587.3 | 592.4 | 592.4 |
| 592.4 | 597.9 | 596.2 | 597.5 |
| 598.5 | 612.0 | 598.5 | 598.5 |

The Lyddane–Sachs–Teller relation checks the bookkeeping: the product of the squared frequencies with the field, over that without it, has to equal ε(0)/ε∞ along q. Along x the product is 2.880, and 6.414/2.227 = 2.880. Along y the product is 2.393, and 5.793/2.420 = 2.393. Along z the product is 2.482, and 5.827/2.348 = 2.482.

Over all directions the highest polar vibration reaches 612 cm⁻¹, against 598 without the field.

## Error bars

The response was calculated again on the same structure in HSE06, from a mesh of 5×3×1, to see how much rests on the functional. That run printed:

```
  ε∞ (high-frequency dielectric tensor):
        2.157886    -0.000000     0.000839
       -0.000000     2.298342     0.000000
        0.000839     0.000000     2.241778
  Born effective charges Z* (e; rows j = field, columns β = displacement):
    site 0:
        -1.25888    0.00000    0.02127
         0.00000   -1.98632    0.00000
         0.10953    0.00000   -1.82503
    site 1:
        -1.26201    0.00000   -0.01532
         0.00000   -1.98580   -0.00000
        -0.09401   -0.00000   -1.81308
    site 2:
        -0.93267    0.00000   -0.33895
         0.00000   -1.20727   -0.00000
        -0.40975   -0.00000   -1.39870
    site 3:
        -0.95515    0.00000    0.30161
         0.00000   -1.20238    0.00000
         0.36744    0.00000   -1.39164
    site 4:
        -1.13516   -0.00000   -0.31695
        -0.00000   -1.03179   -0.00000
        -0.28039   -0.00000   -1.05151
    site 5:
        -1.12311   -0.00000   -0.23343
        -0.00000   -1.04954   -0.00000
        -0.20268   -0.00000   -1.00084
    site 6:
        -1.12366   -0.00000   -0.23321
        -0.00000   -1.04960   -0.00000
        -0.19986   -0.00000   -0.99958
    site 7:
        -1.11748   -0.00000   -0.27092
        -0.00000   -1.05286   -0.00000
        -0.24176   -0.00000   -0.98601
    site 8:
        -1.09063    0.00000    0.28980
         0.00000   -1.25168    0.00000
         0.27465    0.00000   -1.04206
    site 9:
        -1.12490   -0.00000    0.23403
        -0.00000   -1.04969    0.00000
         0.19374    0.00000   -0.99288
    site 10:
        -1.12693   -0.00000    0.23213
        -0.00000   -1.04966    0.00000
         0.19772    0.00000   -1.00145
    site 11:
        -1.15779    0.00000   -0.00682
         0.00000   -1.25329   -0.00000
        -0.03423   -0.00000   -0.82735
    site 12:
        -1.26981   -0.00000    0.08485
        -0.00000   -1.02488    0.00000
         0.08684    0.00000   -0.80984
    site 13:
        -1.12346   -0.00000   -0.24267
        -0.00000   -1.05256   -0.00000
        -0.19956   -0.00000   -1.01523
    site 14:
        -1.12661   -0.00000    0.23240
        -0.00000   -1.04964    0.00000
         0.20119    0.00000   -0.99831
    site 15:
        -1.12327   -0.00000    0.24451
        -0.00000   -1.04929    0.00000
         0.21948    0.00000   -1.00158
    site 16:
         2.25051    0.00000    0.04589
         0.00000    2.09843    0.00000
         0.04467    0.00000    1.99486
    site 17:
         2.24478    0.00000    0.04223
         0.00000    2.09855    0.00000
         0.04440    0.00000    2.01560
    site 18:
         2.22234    0.00000   -0.04466
         0.00000    2.09468   -0.00000
        -0.06727   -0.00000    2.05223
    site 19:
         2.25135    0.00000   -0.04457
         0.00000    2.09849   -0.00000
        -0.03969   -0.00000    1.99611
    site 20:
         2.32628    0.00000   -0.01313
         0.00000    2.09736   -0.00000
        -0.01031   -0.00000    1.77790
    site 21:
         2.02895   -0.00000    0.10752
        -0.00000    2.35384    0.00000
         0.20084    0.00000    2.08114
    site 22:
         1.31415   -0.00000   -0.08717
        -0.00000    2.07581   -0.00000
        -0.18693   -0.00000    2.19977
    site 23:
         2.10815   -0.00000   -0.06825
        -0.00000    2.35193   -0.00000
        -0.17192   -0.00000    1.85704
    site 24:
         1.30503   -0.00000    0.07984
        -0.00000    2.07716    0.00000
         0.19787    0.00000    2.18044
  Z* charge neutrality: 3.259e-5 e pre-enforcement
```

Its mean ε∞ is 2.2327, and its Born charges differ from the first run's by at most 0.071 e. Our DFT code warns that this run's mesh is coarse for a field.

The mean of ε∞ is 2.33 ± 0.01. Worked out again, it changes by 0.007 with ε∞ raised by the program's estimate of its error. With the field's response in HSE06 instead it is 2.23, which the error bar leaves out.

The mean static permittivity is 6.01 ± 0.27. Worked out again, it changes by 0.019 with every frequency raised by 0.24%, as the tests moved the first frozen mode, with its noise added in quadrature; by 0.267 with the Born charges raised by the program's estimate of their error; by 0.007 with ε∞ raised by the program's estimate of its error. In quadrature those give 0.268. With the field's response in HSE06 instead it is 5.94, which the error bar leaves out.

The error bars are numerical, and rounded up. They leave out the functional's own error, which is usually the larger, and all effects of temperature.

```
Our DFT code, r²SCAN, ε∞ and the Born charges: 25 atoms (Cm at rest), 6×4×1 k-points, 500 eV, 94 s on one NVIDIA H100 GPU
Our DFT code, HSE06, ε∞ and the Born charges: 25 atoms (Cm at rest), 5×3×1 k-points, 500 eV, 14.3 min on 12 CPU threads (AMD EPYC 7R13 Processor)
```

## Limits

The static value is harmonic, at 0 K and fixed cell shape, and leaves out any conduction by ions or electrons.
